# Surface energies, cleavage and equilibrium shape: SiMo3H22, polymorph S41

The nominal charges in SiMo3H22 are Si +4, Mo +6 and H -1.

## Set-up

The slabs are cut from polymorph S41, as DFT relaxed it. Miller indices refer to the conventional P1 cell with a = 4.061, b = 4.061 and c = 39.666 Å, α = 92.5°, β = 92.8° and γ = 90.0°.

A face's energy γ is what it costs to make a unit of its area, found from a slab with two faces: γ = (E_slab − N e_crystal)/2A, where the slab has N atoms and A is the area of one side. It sets which faces a crystal shows, where it cleaves, and how much small particles or thin films pay for their surface.

The many faces and cuts are ranked first in PET-MAD, an open machine-learned potential trained on r²SCAN, with the D3 dispersion correction added. D3 alone treats Mo as Ag. The faces tried are the lattice's densest planes and those whose planes of atoms lie furthest apart. Each is cut between every two planes of atoms, through a plane whose atoms can be shared between the two sides, and along the path that breaks the weakest bonds, which needn't be flat. Every slab has the crystal's own composition. The lowest cuts are relaxed with their middle held, first in their own symmetry and then after a random shake of 0.1 Å.

## The ranking in PET-MAD

| Face | Spacing of lattice planes (Å) | Widest empty space between planes of atoms (Å) | Faces of its kind, with their opposites |
| --- | --- | --- | --- |
| (001) | 39.58 | 1.92 | 2 |
| (010) | 4.06 | 0.30 | 2 |
| (100) | 4.06 | 0.61 | 2 |
| (1 0 −1) | 4.05 | 0.39 | 2 |
| (0 1 −1) | 4.05 | 0.34 | 2 |
| (011) | 4.02 | 0.24 | 2 |
| (101) | 4.01 | 0.22 | 2 |
| (1 0 −2) | 4.01 | 0.31 | 2 |
| (0 1 −2) | 4.01 | 0.26 | 2 |
| (012) | 3.94 | 0.35 | 2 |
| (1 −1 0) | 2.87 | 1.10 | 2 |
| (0 2 −1) | 2.03 | 0.92 | 2 |
| (1 1 −1) | 2.87 | 0.90 | 2 |
| (0 1 11) | 2.63 | 0.80 | 2 |

(1 −1 0), (0 2 −1), (1 1 −1) and (0 1 11) gave no usable slab, being too large or rejected as below.

For the cuts that were relaxed the program returned the following, with energies in J/m². Each relaxation has at most 90 steps, and a shake is kept only if it gains over 0.02 J/m² and 4%. A result is rejected if an atom moves over 3 Å, atoms come too close, the slab swells by 2.4 Å or its surface energy falls below −0.03 J/m², which may also drop a real reconstruction. Broken bonds are counted for one surface cell, whose area is given. A bond's cutoff is put in the widest gap among that pair's distances in the crystal, between 1.15 and 1.4 times the shortest, which gives 2.25 Å for Mo–H, 3.56 Å for Mo–Mo and 1.86 Å for Si–H.

| Face | Atoms | Area (Å²) | Like sides | Broken bonds | Largest move (Å) | As cut | Relaxed | Shaken |
| --- | --- | --- | --- | --- | --- | --- | --- | --- |
| (001) | 52 | 16.5 | no | none | 0.37 | 0.033 | 0.030 | 0.030 |
| (001) | 52 | 16.5 | no | none | 0.11 | 0.033 | 0.032 | 0.032 |
| (001) | 52 | 16.5 | no | none | 0.00 | 0.034 | 0.034 | 0.032 |
| (001) | 52 | 16.5 | no | none | 0.00 | 0.034 | 0.034 | 0.033 |
| (1 0 −2) | 156 | 162.7 | no | 4 Mo–H, 10 Mo–Mo | 1.45 | 0.598 | 0.475 | 0.472 |
| (1 0 −1) | 156 | 161.0 | no | 4 Mo–H, 10 Mo–Mo | 1.42 | 0.604 | 0.478 | 0.475 |
| (100) | 156 | 160.9 | no | 4 Mo–H, 10 Mo–Mo | 1.46 | 0.604 | 0.478 | 0.475 |
| (0 1 −1) | 156 | 161.0 | no | 4 Mo–H, 10 Mo–Mo | 1.40 | 0.604 | 0.479 | 0.476 |
| (100) | 156 | 160.9 | no | 4 Mo–H, 10 Mo–Mo | 1.42 | 0.604 | 0.482 | 0.480 |
| (101) | 156 | 162.6 | no | 4 Mo–H, 10 Mo–Mo | 1.51 | 0.600 | 0.482 | 0.479 |
| (1 0 −1) | 156 | 161.0 | no | 4 Mo–H, 10 Mo–Mo | 1.44 | 0.605 | 0.483 | 0.481 |
| (010) | 156 | 160.9 | no | 4 Mo–H, 10 Mo–Mo | 1.48 | 0.606 | 0.483 | 0.480 |
| (0 1 −1) | 156 | 161.0 | no | 4 Mo–H, 10 Mo–Mo | 1.54 | 0.605 | 0.484 | 0.479 |
| (1 0 −2) | 156 | 162.7 | no | 4 Mo–H, 10 Mo–Mo | 1.52 | 0.600 | 0.485 | 0.483 |
| (101) | 156 | 162.6 | no | 5 Mo–H, 10 Mo–Mo | 1.77 | 0.766 | 0.548 | 0.546 |
| (011) | 156 | 162.5 | no | 12 Mo–Mo, 6 Mo–H | 2.80 | 0.694 | 0.548 | 0.546 |
| (012) | 156 | 165.7 | no | 5 Mo–H, 10 Mo–Mo | 1.47 | 1.019 | 0.812 (cut to 40 steps, as more were rejected) | rejected |
| (012) | 156 | 165.7 | no | 4 Mo–H, 10 Mo–Mo | 1.34 | 0.931 | 0.815 (cut to 40 steps, as more were rejected) | rejected |
| (0 1 −2) | 156 | 162.8 | no | 4 Mo–H, 10 Mo–Mo | 1.45 | 0.946 | 0.815 (cut to 40 steps, as more were rejected) | rejected |
| (011) | 156 | 162.5 | no | 4 Mo–H, 10 Mo–Mo | 1.38 | 0.948 | 0.823 (cut to 40 steps, as more were rejected) | rejected |
| (0 1 −2) | 156 | 162.8 | no | 5 Mo–H, 10 Mo–Mo | 1.40 | 1.036 | 0.828 (cut to 40 steps, as more were rejected) | rejected |
| (010) | 156 | 160.9 | no | 4 Mo–H, 10 Mo–Mo | 1.22 | 0.956 | 0.833 (cut to 40 steps, as more were rejected) | rejected |

A face's best cut is its lowest, though a tie within 5% goes to one with like sides, and then to the one with fewest atoms. The whole ranking took 20 minutes on a machine with 16 CPU cores.

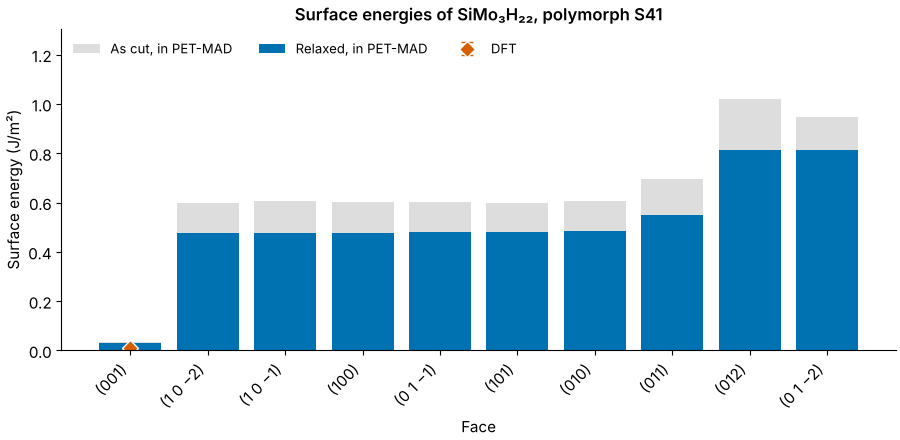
The energy of each face's best cut, before and after relaxing in PET-MAD, and in DFT for the faces that were run there, with their numerical errors where those are larger than the markers.

## The equilibrium shape

By Wulff's construction, the shape of least surface energy for its volume has each face at a distance from the centre in proportion to its γ. A face whose plane lies outside the others' doesn't appear. Where a slab's sides differ, both get their mean energy.

| Face | γ (J/m²) | Share of the area |
| --- | --- | --- |
| (001) | 0.030 | 89% |
| (1 0 −2) | 0.475 | 1% |
| (1 0 −1) | 0.478 | 2% |
| (100) | 0.478 | 3% |
| (0 1 −1) | 0.479 | 6% |
| (101) | 0.482 | none |
| (010) | 0.483 | none |
| (011) | 0.548 | none |
| (012) | 0.812 | none |
| (0 1 −2) | 0.815 | none |

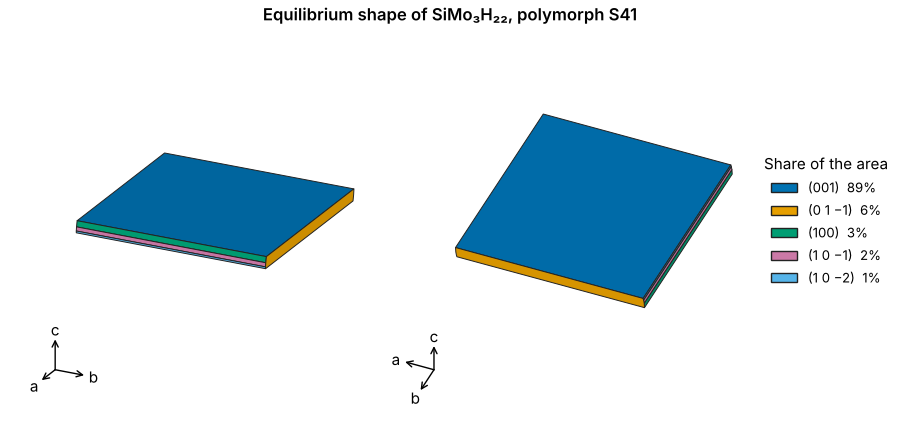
The equilibrium shape by Wulff's construction from PET-MAD's surface energies, seen from two directions. Faces that symmetry makes equal share a colour with their opposites, and the arrows are the cell's edges. It lacks (1 −1 0), (0 2 −1), (1 1 −1), (0 1 11), which gave no usable slab.

The mean over the area is Σ share × γ = 0.081 J/m², and the faces' spread about it is 175% of that. With the distances in units of γ, the shape has an area of 2.063 and a volume of 0.05575, so its shape factor A/V^(2/3) is 14.13, against (36π)^(1/3) = 4.84 for a sphere. The crystal has 12.55 Å³ an atom, so a particle whose volume is that of a cube of side L has a surface energy per atom of 5.06 meV/Å² × 14.13 × 12.55 Å³/L, which is 18 meV for 5 nm, 4 meV for 20 nm and 1 meV for 100 nm.

## Slabs in DFT

The face (001) is calculated in r²SCAN+rVV10, in VASP with a 600 eV cutoff. As it is calculated here, without spin or U, the crystal is a metal, so its levels are smeared by a Gaussian of 0.1 eV, and the energies used are energy(sigma->0). Each run starts from PET-MAD's slab. After each DFT point, the next geometry is the least of PET-MAD's energy with its slope corrected to DFT's forces, within 0.2 Å.

### The (001) face

The slab has 52 atoms in 1 repeat of the crystal, and as cut is 37.9 Å thick between its outermost atoms, with 14.6 Å of vacuum. Its surface cell is 4.061 by 4.061 Å at 90.0°, with an area of 16.49 Å², and its k-mesh is 8×8×1. The cut breaks no bond of the crystal's first shells. For speed the projectors are applied in real space, here and in the crystal's run. Its two sides differ, so a dipole correction is applied, and the energy is the mean of the two. The 36 atoms nearest the middle are held.

The crystal itself is calculated first, in a cell with the same surface vectors and a 8×8×1 mesh, so that errors of the mesh cancel. VASP printed:

```
  FREE ENERGIE OF THE ION-ELECTRON SYSTEM (eV)
  ---------------------------------------------------
  free  energy   TOTEN  =      -326.55098879 eV

  energy  without entropy=     -326.53471964  energy(sigma->0) =     -326.54285422

 POSITION                                       TOTAL-FORCE (eV/Angst)
 -----------------------------------------------------------------------------------
      3.78768      2.75388      1.08559         0.001425      0.000478     -0.001042
      1.75940      0.72242      1.08587        -0.001130      0.000001     -0.000704
      3.78916      0.72343      3.28776        -0.002508     -0.000508     -0.040068
      1.83196      0.98981     36.88398        -0.007759     -0.001021     -0.002045
      1.76104      0.72174      4.86601        -0.004700      0.000305      0.002850
     -0.20709      0.99502     38.46176        -0.000108      0.003023      0.042836
     -0.22710     -1.03124     36.88453         0.009256     -0.000035     -0.004003
      3.78630      2.75486      4.86530         0.000500     -0.000951      0.004773
     -0.48375      0.96555     13.71877        -0.001295     -0.002370      0.000434
      1.08264     -0.56168     22.61076        -0.000879     -0.001657      0.001540
      0.52419      2.79984     19.34148         0.008061      0.005747     -0.003483
      2.82019      1.55457     24.52566         0.008099     -0.004310      0.000704
      2.53364      1.39368     21.04156         0.005337     -0.003567     -0.001221
      3.13173      0.60940     14.19518        -0.003145     -0.000356     -0.001348
      0.58088      2.98137     22.79135         0.005466      0.001991     -0.001760
     -1.01066      0.86136     20.99367        -0.000446      0.002147      0.000823
     -0.81145      1.00277     24.27328        -0.003839      0.003463      0.001467
      1.04596     -0.74073     19.24226        -0.005789     -0.006976      0.002597
      1.65270     -0.96792     26.71414        -0.003382     -0.002791     -0.001396
      3.13406      0.56663     17.57246        -0.000654      0.004335      0.001511
      3.26010      0.38337     10.53744         0.002870      0.003804     -0.000117
     -0.38368      1.05479     27.91522         0.000651      0.001821     -0.001327
      0.77989      2.57357     15.70188         0.001294      0.000860     -0.002665
     -0.10103      1.54447     31.65424        -0.002996     -0.002792     -0.002677
      1.67503     -0.41496     29.56218         0.002466     -0.004589      0.001408
      1.12715      2.91303     12.09532         0.002791     -0.000809      0.002305
     -0.03262      0.97475      6.97992        -0.005136     -0.006078      0.001545
     -0.23473      1.61945     28.37519        -0.004567     -0.002597     -0.002010
      1.19908      3.09049     16.03255         0.001627     -0.000250     -0.001306
     -0.06039      1.25221     35.01538         0.000130     -0.001378     -0.001427
     -0.26477      0.89864     10.54045        -0.002375     -0.001157     -0.003442
      1.93448     -1.05005     33.17381        -0.005485      0.003632     -0.003631
      1.33191      2.97339      8.84374         0.002317     -0.004167      0.002118
     -0.29142      0.99816     31.18710         0.000707      0.001045      0.001195
      3.50112      0.44945      7.02726         0.004955      0.004965     -0.001145
      1.83304     -1.01450     29.97273        -0.000709      0.004175     -0.002155
      1.62731      2.43789     12.37252        -0.002595      0.005146     -0.003875
     -0.39142      0.75584     34.56826         0.000516      0.001085      0.000723
      2.63526      1.10414     17.45000         0.003040     -0.000929      0.002659
      1.77198     -0.52404     32.67322         0.001745     -0.005134      0.002352
      1.83917      2.44892      8.98883        -0.004611      0.002742      0.001006
      1.58862     -0.42438     26.21146        -0.000422     -0.001289     -0.002265
      1.75739      2.75234      6.15903        -0.000395      0.000756     -0.003205
      1.81755     -1.03779     35.59183         0.001552      0.000731      0.001584
      1.82871     -1.03331     37.07490        -0.015255      0.001427      0.058448
      1.75919      2.75379      4.67469        -0.002770      0.000953     -0.050002
      3.78850      0.72304      1.21398         0.007390     -0.006645      0.057688
      3.78881      2.75413      3.12948        -0.000345     -0.002710     -0.054550
     -0.20602     -1.03506     38.62027        -0.012395     -0.001102      0.059333
      1.75820      0.72317      3.13016         0.006921     -0.003970     -0.064176
      1.82325      0.99516     38.61980         0.013937      0.012853      0.063824
      1.75722      2.75301      0.95787         0.002639      0.002651     -0.058677
 -----------------------------------------------------------------------------------
    total drift:                               -0.002961      0.003604     -0.001475
```

Its 52 atoms have −326.5429 eV, or −6.27967 eV each, and its largest force is 0.067 eV/Å. Those leftover forces are taken off the slab's, and the work that they do is added back to its energy, so that only the face moves the atoms.

The slab's point 1:

```
       N       E                     dE             d eps       ncg     rms          rms(c)
DAV:   1    -0.326798328274E+03   -0.32680E+03   -0.31585E+00 10710   0.796E+00    0.287E+00
DAV:   2    -0.326711422882E+03    0.86905E-01   -0.40428E+00 12930   0.542E+00    0.296E+00
DAV:   3    -0.326568246424E+03    0.14318E+00   -0.10755E+00 13215   0.252E+00    0.224E+00
DAV:   4    -0.326558425865E+03    0.98206E-02   -0.56643E-02 14280   0.883E-01    0.190E+00
DAV:   5    -0.326545874360E+03    0.12552E-01   -0.52409E-02 15360   0.864E-01    0.103E+00
DAV:   6    -0.326536325691E+03    0.95487E-02   -0.27839E-02 13515   0.716E-01    0.311E-01
DAV:   7    -0.326535536954E+03    0.78874E-03   -0.66400E-03 14175   0.244E-01    0.177E-01
DAV:   8    -0.326534576969E+03    0.95999E-03   -0.76990E-04 12825   0.127E-01    0.131E-01
DAV:   9    -0.326533467988E+03    0.11090E-02   -0.39097E-04 12870   0.113E-01    0.689E-02
DAV:  10    -0.326532904529E+03    0.56346E-03   -0.29892E-04 12495   0.684E-02    0.334E-02
DAV:  11    -0.326532579439E+03    0.32509E-03   -0.12976E-04 11715   0.487E-02    0.271E-02
DAV:  12    -0.326532192275E+03    0.38716E-03   -0.10508E-04 12210   0.593E-02    0.177E-02
DAV:  13    -0.326531990586E+03    0.20169E-03   -0.11820E-04 10965   0.472E-02    0.164E-02
DAV:  14    -0.326531932009E+03    0.58577E-04   -0.10718E-04  9930   0.280E-02    0.114E-02
DAV:  15    -0.326531872999E+03    0.59010E-04   -0.17101E-05  9120   0.247E-02    0.839E-03
DAV:  16    -0.326531832058E+03    0.40942E-04   -0.24050E-05  9015   0.210E-02    0.505E-03
DAV:  17    -0.326531834066E+03   -0.20084E-05   -0.27198E-05  9555   0.142E-02
   1 F= -.32653183E+03 E0= -.32652370E+03  d E =-.162646E-01

  FREE ENERGIE OF THE ION-ELECTRON SYSTEM (eV)
  ---------------------------------------------------
  free  energy   TOTEN  =      -326.53183407 eV

  energy  without entropy=     -326.51556948  energy(sigma->0) =     -326.52370177

 dipolmoment           0.000000      0.000000     -0.000508 electrons x Angstroem

 POSITION                                       TOTAL-FORCE (eV/Angst)
 -----------------------------------------------------------------------------------
      1.63372      3.74968      7.25764        -0.001262      0.005240     -0.008571
      1.97142      3.24709      7.68713         0.000640     -0.013799      0.001288
      3.69243      1.02314      9.05309         0.002333      0.013438      0.007921
      3.86113      1.59220      9.50060        -0.000425     -0.004951     -0.010001
      1.68676      3.66835     10.67026         0.001970     -0.010777     -0.000145
      1.82136      3.04345     11.05005         0.000536      0.007228     -0.000518
      3.78353      1.00286     12.28174        -0.001082     -0.003426     -0.000483
      3.95391      1.54031     12.76628        -0.001235      0.002181     -0.000906
      1.77157      3.53740     13.75177         0.001820     -0.004156      0.002579
      1.93408      3.01139     14.25235        -0.005110      0.003207     -0.002181
      3.66965      0.75584     15.64681        -0.000447     -0.000130      0.000115
      4.00068      1.25221     16.09392         0.000243     -0.000392     -0.000676
      1.81714      3.02365     16.67038         0.001032      0.000614      0.003259
      1.83196      0.98981     17.96252        -0.007968     -0.001100     -0.001115
      3.83356      3.03020     17.96308         0.009156     -0.000179     -0.002796
      3.85398      0.99502     19.54031         0.000417      0.003500      0.041644
      1.82210      0.99691     21.74228         0.001228      0.000659     -0.000016
      3.85449      3.02689     21.74255        -0.001285     -0.000272      0.000387
      1.82318      3.02790     23.94444        -0.002012     -0.000232     -0.041076
      1.82072      0.99789     25.52199         0.000307     -0.000848      0.003320
      3.85613      3.02621     25.52270        -0.004809      0.000258      0.001325
      3.85288      0.99537     26.81572        -0.000715      0.000659     -0.005126
      2.06247      3.27922     27.63661        -0.003669     -0.004708      0.002274
      1.53514      2.75392     27.68394         0.003012      0.003098     -0.000632
      3.42740      1.21642     29.50042         0.000293     -0.002956      0.001532
      3.93466      0.69195     29.64552        -0.003173      0.001147      0.001016
      1.29412      2.68784     31.19413         0.003503      0.004611      0.001863
      1.83032      3.20311     31.19714        -0.002664     -0.001552     -0.001268
      3.22264      1.15606     32.75200         0.004427     -0.002173      0.004922
      3.72280      0.68092     33.02921        -0.003940      0.006327     -0.003227
      1.61134      3.27002     34.37546        -0.002999     -0.003320      0.002955
      1.16574      2.91387     34.85186        -0.002272      0.000848     -0.002637
      2.87539      0.81659     36.35856         0.002065      0.001624     -0.001787
      3.29458      1.33352     36.68924         0.001200     -0.000135     -0.000600
      0.66928      3.40861     38.10669         0.002585     -0.001210      0.001423
      1.16808      2.87110     38.22914        -0.000764      0.004616     -0.000183
      3.13978      1.56278     39.88450         0.003630      0.002234      0.002033
      2.61875      1.04138     39.97963        -0.001295     -0.004028     -0.002035
      1.09100      3.17761     41.64671        -0.000685      0.000470     -0.000427
      0.57042      3.70677     41.68629         0.003017     -0.004579     -0.003921
      3.16279      1.69462     43.25129        -0.014123     -0.009097      0.004854
      2.63576      1.18567     43.37825         0.012876      0.008215     -0.006124
      1.12176      3.22781     45.07518         0.003162      0.001336      0.002278
      0.64593      3.79776     45.08471        -0.003608     -0.001798      0.002877
      1.82831      3.02813     18.15345        -0.011281      0.001521      0.059870
      3.85468      0.99682     25.33138        -0.004023      0.000268     -0.050333
      1.82325      0.99516     19.69834         0.015296      0.013284      0.058277
      3.85465      3.02638     19.69882        -0.011725     -0.000144      0.052879
      3.85271      0.99604     21.61456         0.002423      0.003066     -0.062695
      1.82252      3.02750     21.87067         0.007558     -0.005765      0.056880
      1.82323      0.99715     23.78617        -0.000021     -0.003298     -0.049142
      3.85329      3.02764     23.78684         0.007862     -0.004623     -0.059145
 -----------------------------------------------------------------------------------
    total drift:                                0.005671      0.005547      0.003345
```

The whole job in r²SCAN+rVV10, with the crystal's run, took 17 minutes on a machine with 60 CPU cores. For each point the relaxation's driver returned the following. Its force is the largest on a free atom, after the crystal's are taken off.

| Point | Energy (eV) | Work added back (eV) | Largest force (eV/Å) | Surface energy (J/m²) | Expected further fall (J/m²) | Electronic cycles |
| --- | --- | --- | --- | --- | --- | --- |
| 1 | −326.5237 | −0.0024 | 0.016 | 0.0081 | 0.0003 | 17 |

At the lowest point, γ = (E_slab + W − N e_crystal)/2A = (−326.5237 + (−0.0024) − 52 × (−6.27967))/(2 × 16.49) = 0.00051 eV/Å², or 0.008 J/m². PET-MAD gave 0.030. The largest force on a held atom is 0.06 eV/Å. The relaxation ends here, since the forces on free atoms are under 0.04 eV/Å.

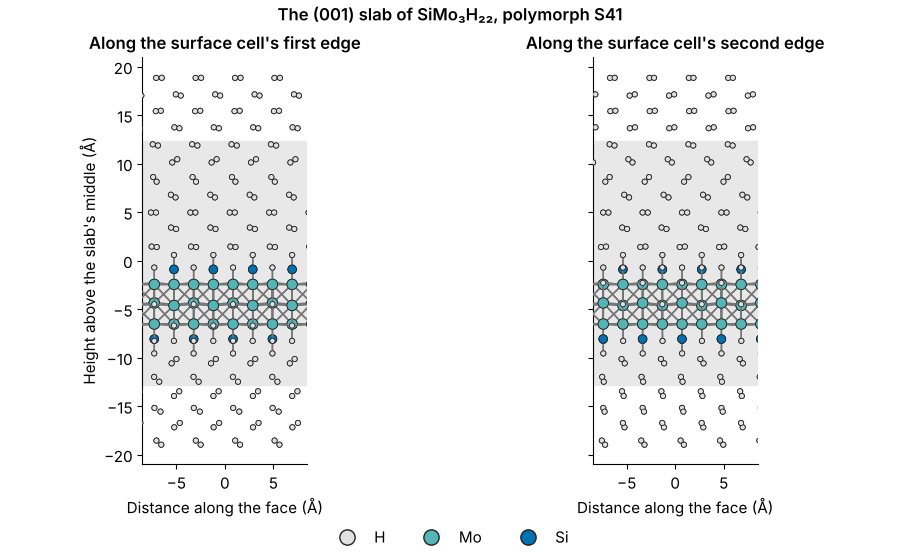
The (001) slab as PET-MAD relaxed it, seen edge on from two directions, with vacuum above and below. The grey band spans the atoms that were held where the crystal has them.

To test the thickness, the same cut is relaxed in PET-MAD with more repeats and a deeper skin of free atoms, in the cut's own symmetry. It returned:

| Atoms | Thickness (Å) | Energy (eV) | Crystal's energy per atom (eV) | γ (J/m²) |
| --- | --- | --- | --- | --- |
| 52 | 37.89 | −240.8380 | −4.632670 | 0.0296 |
| 104 | 77.47 | −481.7334 | −4.632670 | 0.0312 |
| 156 | 117.05 | −722.6310 | −4.632670 | 0.0319 |

To test the mesh, the first point is run again on 11×11×1, with the crystal on 11×11×2. The crystal's energy and then the slab's:

```
  FREE ENERGIE OF THE ION-ELECTRON SYSTEM (eV)
  ---------------------------------------------------
  free  energy   TOTEN  =      -326.55582900 eV

  energy  without entropy=     -326.53807019  energy(sigma->0) =     -326.54694959

  FREE ENERGIE OF THE ION-ELECTRON SYSTEM (eV)
  ---------------------------------------------------
  free  energy   TOTEN  =      -326.53669370 eV

  energy  without entropy=     -326.51893669  energy(sigma->0) =     -326.52781520
```

With −0.0024 eV of work added back, they give 0.0081 J/m² against 0.0081, a change of 0.0000.

Once relaxed it has H outermost. The atom that moved most is H 2, by 0.37 Å. The atoms are numbered in the order of VASP's output. In the table x and y lie in the face and z is the height above the slab's middle, all in Å. The move is from the atom's place in the crystal, and a positive outward move is away from the middle. Neighbours are counted out to the bonds' cutoffs.

| Atom | x | y | z | Move | Outward | Neighbours in the crystal, as cut and relaxed |
| --- | --- | --- | --- | --- | --- | --- |
| H 1 | 1.634 | 3.750 | −18.979 | 0.126 | +0.032 | 0, 0, 0 |
| H 2 | 1.971 | 3.247 | −18.549 | 0.370 | +0.106 | 0, 0, 0 |
| H 3 | 3.692 | 1.023 | −17.183 | 0.069 | −0.059 | 0, 0, 0 |
| H 4 | 3.861 | 1.592 | −16.736 | 0.064 | −0.047 | 0, 0, 0 |
| H 5 | 1.687 | 3.668 | −15.566 | 0.039 | −0.030 | 0, 0, 0 |
| H 6 | 1.821 | 3.043 | −15.186 | 0.012 | +0.001 | 0, 0, 0 |
| H 7 | 3.784 | 1.003 | −13.954 | 0.022 | −0.016 | 0, 0, 0 |
| H 8 | 3.954 | 1.540 | −13.470 | 0.034 | −0.033 | 0, 0, 0 |
| H 9 | 1.772 | 3.537 | −12.484 | held |  | 0, 0, 0 |
| H 10 | 1.934 | 3.011 | −11.984 | held |  | 0, 0, 0 |
| H 11 | 3.670 | 0.756 | −10.589 | held |  | 0, 0, 0 |
| H 12 | 4.001 | 1.252 | −10.142 | held |  | 0, 0, 0 |
| H 13 | 1.817 | 3.024 | −9.566 | held |  | 1, 1, 1 |
| H 14 | 1.832 | 0.990 | −8.274 | held |  | 1, 1, 1 |
| H 15 | 3.834 | 3.030 | −8.273 | held |  | 1, 1, 1 |
| H 16 | 3.854 | 0.995 | −6.696 | held |  | 5, 5, 5 |
| H 17 | 1.822 | 0.997 | −4.494 | held |  | 6, 6, 6 |
| H 18 | 3.854 | 3.027 | −4.494 | held |  | 6, 6, 6 |
| H 19 | 1.823 | 3.028 | −2.292 | held |  | 5, 5, 5 |
| H 20 | 1.821 | 0.998 | −0.714 | held |  | 1, 1, 1 |
| H 21 | 3.856 | 3.026 | −0.713 | held |  | 1, 1, 1 |
| H 22 | 3.853 | 0.995 | 0.580 | held |  | 1, 1, 1 |
| H 23 | 2.062 | 3.279 | 1.400 | held |  | 0, 0, 0 |
| H 24 | 1.535 | 2.754 | 1.448 | held |  | 0, 0, 0 |
| H 25 | 3.427 | 1.216 | 3.264 | held |  | 0, 0, 0 |
| H 26 | 3.935 | 0.692 | 3.409 | held |  | 0, 0, 0 |
| H 27 | 1.294 | 2.688 | 4.958 | held |  | 0, 0, 0 |
| H 28 | 1.830 | 3.203 | 4.961 | held |  | 0, 0, 0 |
| H 29 | 3.223 | 1.156 | 6.516 | held |  | 0, 0, 0 |
| H 30 | 3.723 | 0.681 | 6.793 | held |  | 0, 0, 0 |
| H 31 | 1.611 | 3.270 | 8.139 | held |  | 0, 0, 0 |
| H 32 | 1.166 | 2.914 | 8.616 | held |  | 0, 0, 0 |
| H 33 | 2.875 | 0.817 | 10.122 | held |  | 0, 0, 0 |
| H 34 | 3.295 | 1.334 | 10.453 | held |  | 0, 0, 0 |
| H 35 | 0.669 | 3.409 | 11.871 | held |  | 0, 0, 0 |
| H 36 | 1.168 | 2.871 | 11.993 | held |  | 0, 0, 0 |
| H 37 | 3.140 | 1.563 | 13.648 | 0.015 | −0.014 | 0, 0, 0 |
| H 38 | 2.619 | 1.041 | 13.743 | 0.019 | −0.019 | 0, 0, 0 |
| H 39 | 1.091 | 3.178 | 15.411 | 0.014 | −0.004 | 0, 0, 0 |
| H 40 | 0.570 | 3.707 | 15.450 | 0.015 | −0.012 | 0, 0, 0 |
| H 41 | 3.163 | 1.695 | 17.015 | 0.053 | −0.016 | 0, 0, 0 |
| H 42 | 2.636 | 1.186 | 17.142 | 0.090 | −0.070 | 0, 0, 0 |
| H 43 | 1.122 | 3.228 | 18.839 | 0.232 | +0.145 | 0, 0, 0 |
| H 44 | 0.646 | 3.798 | 18.849 | 0.238 | −0.098 | 0, 0, 0 |
| Si 45 | 1.828 | 3.028 | −8.083 | held |  | 1, 1, 1 |
| Si 46 | 3.855 | 0.997 | −0.905 | held |  | 1, 1, 1 |
| Mo 47 | 1.823 | 0.995 | −6.538 | held |  | 12, 12, 12 |
| Mo 48 | 3.855 | 3.026 | −6.537 | held |  | 12, 12, 12 |
| Mo 49 | 3.853 | 0.996 | −4.622 | held |  | 17, 17, 17 |
| Mo 50 | 1.823 | 3.027 | −4.366 | held |  | 17, 17, 17 |
| Mo 51 | 1.823 | 0.997 | −2.450 | held |  | 12, 12, 12 |
| Mo 52 | 3.853 | 3.028 | −2.449 | held |  | 12, 12, 12 |

The surface stress f is the face's pull on the crystal along it. VASP printed these stresses for the slab's lowest point and then for the crystal, where a negative one is tension. x and y are those of the coordinates above, in which the surface cell's edges are (4.061, 0.000) and (0.000, 4.061) Å.

```
  Direction    XX          YY          ZZ          XY          YZ          ZX
  in kB      -1.77776    -1.82637    -4.76033    -0.03501    -0.01599     0.13771

  Direction    XX          YY          ZZ          XY          YZ          ZX
  in kB      -2.46905    -2.44778    -6.45970    -0.02584    -0.08225     0.03686
```

With the slab's cell of 865.5 Å³, and the 652.8 Å³ that its atoms fill in the crystal, f = −0.01 (σ_slab V_slab − σ_crystal V_crystal)/2A in N/m. So f_xx = −0.01 × (−1.778 × 865.5 − (−2.469) × 652.8)/(2 × 16.49) = −0.02 N/m, and likewise f_yy = −0.01 and f_xy = 0.00. Its principal values are −0.02 and 0.00 N/m. A positive value means that the face would shrink, and each is the mean of the slab's two sides.

At the starting geometry the slab's stress and the crystal's on the finer mesh were:

```
  Direction    XX          YY          ZZ          XY          YZ          ZX
  in kB      -1.87530    -1.93050    -4.43493    -0.03951    -0.01623     0.13739

  Direction    XX          YY          ZZ          XY          YZ          ZX
  in kB      -2.58281    -2.56892    -6.02483    -0.03086    -0.08045     0.03675
```

There f_xx, f_yy and f_xy are −0.02, −0.01 and 0.00 N/m on the usual mesh, and −0.02, 0.00 and 0.00 on the finer. The largest change of a principal value is 0.00 N/m.

The error bar of this face's principal stresses, in N/m, is 0.003 for the mesh (rounded up to 0.01). It leaves out the thickness and the held atoms.

## What the slabs give

| Face | DFT (J/m²) | PET-MAD (J/m²) | Ratio | 2γ in DFT (meV/Å²) |
| --- | --- | --- | --- | --- |
| (001) | 0.008 | 0.030 | 0.27 | 1.0 |

The errors of (001) in J/m² are 0.000 for further relaxation, 0.002 for the thickness and 0.000 for the mesh, which combine as √(0.000² + 0.002² + 0.000²) = 0.002 (rounded up to 0.01). The error bars cover further relaxation, the thickness and the mesh. They don't cover the functional's own error.

The least work that parts the crystal along (001) is that of making two faces, 2γ = 0.016 J/m². A real crack takes more. Since that cut breaks no bond of the first shells, it is also the energy of peeling thick flakes apart there.

## Result

The one face calculated in r²SCAN+rVV10, (001), has 0.01 ± 0.01 J/m², with H outermost. Its cut breaks no bond of the crystal's first shells. Making two such faces takes 2γ = 0.02 J/m², or 1 meV/Å². PET-MAD gives 0.03 for it. The error bars cover further relaxation, the thickness and the mesh. They don't cover the functional's own error. In PET-MAD the 10 faces run from 0.03 to 0.81 J/m².

By PET-MAD's energies the equilibrium crystal has the most area on (001) (89% of its area), (0 1 −1) (6%) and (100) (3%), with a mean of 0.08 J/m².

## Limits

The faces are clean, in vacuum and at 0 K, and have the crystal's own composition. A rearrangement that one shake missed, a reconstruction in a larger cell, another termination or adsorbed molecules could lower them. The two sides of (001) differ, so its energy is their mean. The shape lacks (1 −1 0), (0 2 −1), (1 1 −1) and (0 1 11), which gave no usable slab and might take a share of it. In PET-MAD an atom moves over 2 Å on (011), which may be a reaction. DFT didn't check that, and the ranking depends on it. PET-MAD's γ is far from DFT's, so its ranking, its choice of cuts and the shape are unreliable, and no error bar covers that.

## Warnings and later runs


